# Inelastic neutron scattering: Cs6KTlZn6Au4Cl24, polymorph F1

The nominal charges in Cs6KTlZn6Au4Cl24 are Cs +1, K +1, Tl +1, Zn +2, Au +1 and Cl -1.

The phonons here are calculated in the learned interatomic potential that was used for the structure search.

A neutron that creates a phonon loses that phonon's energy, so the scattering at each momentum transfer Q maps the spectrum. For one mode of angular frequency ω and eigenvector e, the strength is |Σ b·exp(−Q·U·Q/2)·(Q·e)/√m|²·(n + 1)·ħ/(2ω). Σ runs over the primitive cell's N atoms, b is the natural element's coherent scattering length in pymatgen's table, U the atom's mean square displacement, m its mass and n the mode's occupation. The dynamical matrix is taken at Q with the atoms' positions in its phases, so e already holds the phase factor through which the atoms interfere. S(Q, E) is the sum of the strengths in an energy bin, averaged over the directions of Q, and divided by N and by the bin's width. Modes under 0.1 THz are left out.

Polymorph F1's values are those of ordering F1-1 (P1, 42 atoms) alone. It stands for 100% of the weight at 300 K, which is its own and that of any other orderings that weren't calculated and are assigned to it. It is periodic, so disorder among the sites isn't included.

## Polymorph F1

The phonons are the learned potential's, from a supercell of 210 atoms. In each of 40 shells of Q, 0.25 1/Å thick, 100 vectors were drawn at random. The table gives S(Q, E) in thousandths of fm² per meV and atom, averaged over ranges of Q in 1/Å. Empty rows are skipped. Below the optical modes the scattering comes from few of the vectors, and is the least sure. Warming fills the low modes, but its thermal factor also weakens every one-phonon line, so the warm spectrum can lie under the cold one at high energies.

| Energy (meV) | 20 K, Q 0 to 2 | 20 K, Q 2 to 4 | 20 K, Q 4 to 6 | 20 K, Q 6 to 8 | 20 K, Q 8 to 10 | 300 K, Q 2 to 10 |
| --- | --- | --- | --- | --- | --- | --- |
| 0.0 to 1.2 | 9.5 | 133.7 | 277.0 | 519.1 | 755.8 | 980.3 |
| 1.2 to 2.3 | 28.9 | 322.2 | 670.9 | 1205.5 | 1549.0 | 1669.1 |
| 2.3 to 3.5 | 30.3 | 321.9 | 725.9 | 1240.0 | 1742.1 | 1351.2 |
| 3.5 to 4.6 | 24.2 | 232.3 | 532.5 | 915.4 | 1311.5 | 841.8 |
| 4.6 to 5.8 | 20.9 | 188.8 | 425.9 | 740.1 | 1058.9 | 593.6 |
| 5.8 to 6.9 | 17.2 | 153.0 | 346.9 | 596.0 | 861.2 | 415.3 |
| 6.9 to 8.1 | 17.2 | 141.7 | 315.1 | 537.5 | 763.2 | 322.8 |
| 8.1 to 9.3 | 14.3 | 117.2 | 265.0 | 462.9 | 652.2 | 257.8 |
| 9.3 to 10.4 | 16.0 | 128.2 | 290.4 | 489.5 | 686.0 | 234.2 |
| 10.4 to 11.6 | 18.4 | 138.4 | 328.5 | 575.4 | 753.9 | 247.1 |
| 11.6 to 12.7 | 13.9 | 101.8 | 240.9 | 406.4 | 547.1 | 167.1 |
| 12.7 to 13.9 | 13.8 | 105.5 | 259.6 | 434.4 | 592.8 | 163.6 |
| 13.9 to 15.0 | 12.3 | 87.5 | 211.7 | 365.0 | 497.7 | 129.2 |
| 15.0 to 16.2 | 10.6 | 73.7 | 181.8 | 313.8 | 427.1 | 106.9 |
| 16.2 to 17.4 | 14.5 | 103.0 | 251.0 | 426.3 | 584.7 | 142.5 |
| 17.4 to 18.5 | 10.3 | 67.5 | 166.9 | 281.2 | 393.5 | 88.3 |
| 18.5 to 19.7 | 5.1 | 32.6 | 80.8 | 130.3 | 197.0 | 40.2 |
| 19.7 to 20.8 | 4.1 | 25.9 | 64.3 | 106.7 | 143.9 | 33.7 |
| 25.5 to 26.6 | 1.9 | 10.5 | 27.6 | 42.7 | 63.1 | 14.6 |
| 27.8 to 28.9 | 3.0 | 17.4 | 47.0 | 85.6 | 116.4 | 24.2 |
| 28.9 to 30.1 | 1.6 | 8.5 | 22.5 | 41.0 | 55.0 | 10.9 |
| 30.1 to 31.2 | 4.0 | 21.0 | 56.4 | 104.5 | 133.3 | 25.9 |
| 31.2 to 32.4 | 2.8 | 14.9 | 39.9 | 64.5 | 92.6 | 18.0 |
| 32.4 to 33.5 | 2.4 | 11.4 | 31.6 | 55.0 | 79.8 | 14.9 |
| 33.5 to 34.7 | 1.6 | 7.1 | 21.0 | 32.1 | 50.0 | 8.4 |
| 34.7 to 35.9 | 4.3 | 20.9 | 57.9 | 99.7 | 136.1 | 24.0 |
| 35.9 to 37.0 | 1.3 | 8.5 | 21.0 | 36.5 | 50.2 | 6.9 |
| 37.0 to 38.2 | 2.7 | 13.6 | 38.4 | 64.3 | 88.0 | 15.1 |
| 38.2 to 39.3 | 2.6 | 14.9 | 38.5 | 63.4 | 89.3 | 12.8 |
| 39.3 to 40.5 | 5.7 | 32.2 | 85.4 | 151.7 | 194.4 | 28.9 |
| 40.5 to 41.6 | 3.3 | 15.5 | 46.9 | 74.4 | 98.0 | 15.3 |
| 41.6 to 42.8 | 1.7 | 7.2 | 23.0 | 36.8 | 46.3 | 6.7 |
| 42.8 to 44.0 | 3.0 | 13.9 | 37.5 | 62.0 | 87.2 | 11.4 |
| 44.0 to 45.1 | 1.1 | 5.2 | 15.4 | 22.0 | 36.0 | 4.2 |

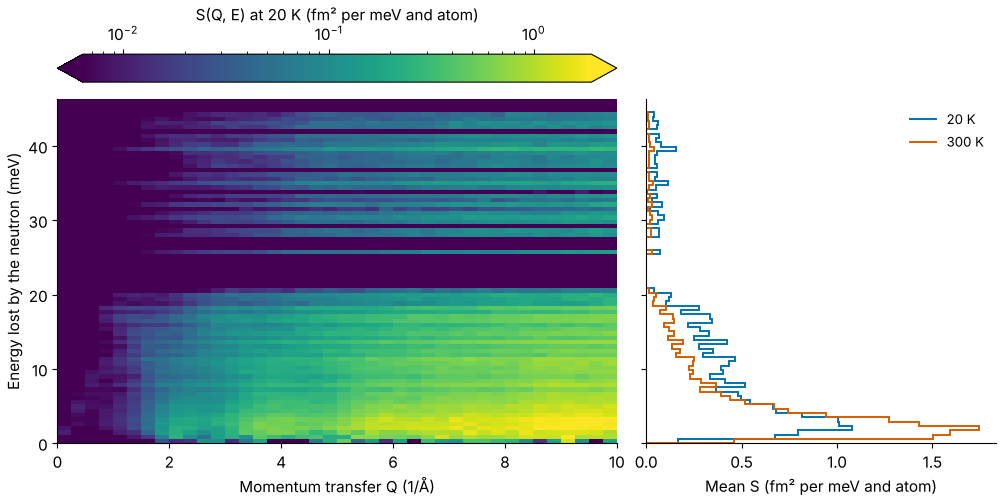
The coherent one-phonon scattering by a powder of F1 at 20 K (left, on a logarithmic scale), and its mean over Q from 2 to 10 1/Å at two temperatures (right). The speckle comes from sampling 100 vectors in each shell of Q.

These are the peaks of the mean spectrum at 20 K. A peak is a bin, 0.58 meV wide, that stands over three combined standard errors above the dip between it and any higher one. The search starts after the first bin that lies wholly above 0.1 THz, and at most the ten highest are listed.

| Energy (meV) | THz | S (fm² per meV and atom) | Standard error of S over ten batches of directions |
| --- | --- | --- | --- |
| 2.0 | 0.49 | 1.0792 | ±0.0210 |
| 7.8 | 1.89 | 0.5152 | ±0.0045 |
| 11.3 | 2.73 | 0.4647 | ±0.0068 |
| 12.4 | 3.01 | 0.3505 | ±0.0057 |
| 13.6 | 3.29 | 0.4214 | ±0.0022 |
| 14.8 | 3.57 | 0.3310 | ±0.0050 |
| 16.5 | 3.99 | 0.3466 | ±0.0036 |
| 18.2 | 4.41 | 0.2741 | ±0.0032 |
| 20.0 | 4.83 | 0.1307 | ±0.0017 |
| 39.6 | 9.58 | 0.1562 | ±0.0026 |

## Limits

As a test, six supercells were drawn from the harmonic phonons' own distribution of displacements, with zero-point motion. This is the rms force that the harmonic constants miss in them, as a share of the whole, at the first of 100, 300 and 600 K where it passes 40%. A large share need not shift an element's mean frequency much.

| T (K) | All atoms of F1 | Cl | K | Zn | Cs | Au | Tl |
| --- | --- | --- | --- | --- | --- | --- | --- |
| 300 | 38% | 38% | 56% | 35% | 51% | 31% | 46% |
| 600 | 52% | 54% | 64% | 47% | 64% | 38% | 56% |

The bars cover the sampling alone. Incoherent scattering, absorption, scattering by several phonons and the modes' widths are left out, as is which Q and E an instrument can reach. In F1 52% of the rms force at 600 K isn't harmonic, so its values at that temperature and above are rough. For K in F1 56% of the rms force isn't harmonic at 300 K, so that element's motion is rough from there. No separate long-range electric term is added to the phonons, so the splitting of longitudinal from transverse optical modes is missing at Γ and rough near it.
